# Inelastic neutron scattering: Li20Zr2Ti, polymorph S14

Li20Zr2Ti is treated as an alloy, with no charges.

The phonons here are calculated in the learned interatomic potential that was used for the structure search.

A neutron that creates a phonon loses that phonon's energy, so the scattering at each momentum transfer Q maps the spectrum. For one mode of angular frequency ω and eigenvector e, the strength is |Σ b·exp(−Q·U·Q/2)·(Q·e)/√m|²·(n + 1)·ħ/(2ω). Σ runs over the primitive cell's N atoms, b is the natural element's coherent scattering length in pymatgen's table, U the atom's mean square displacement, m its mass and n the mode's occupation. The dynamical matrix is taken at Q with the atoms' positions in its phases, so e already holds the phase factor through which the atoms interfere. S(Q, E) is the sum of the strengths in an energy bin, averaged over the directions of Q, and divided by N and by the bin's width. Modes under 0.1 THz are left out.

## Polymorph S14

The phonons are the learned potential's, from a supercell of 3496 atoms. In each of 40 shells of Q, 0.25 1/Å thick, 100 vectors were drawn at random. The table gives S(Q, E) in thousandths of fm² per meV and atom, averaged over ranges of Q in 1/Å. Empty rows are skipped. Below the optical modes the scattering comes from few of the vectors, and is the least sure. Warming fills the low modes, but its thermal factor also weakens every one-phonon line, so the warm spectrum can lie under the cold one at high energies.

| Energy (meV) | 20 K, Q 0 to 2 | 20 K, Q 2 to 4 | 20 K, Q 4 to 6 | 20 K, Q 6 to 8 | 20 K, Q 8 to 10 | 300 K, Q 2 to 10 |
| --- | --- | --- | --- | --- | --- | --- |
| 0.0 to 1.1 | 0.1 | 0.3 | 8.4 | 9.0 | 4.2 | 39.9 |
| 1.1 to 2.2 | 0.7 | 4.4 | 8.8 | 24.2 | 28.2 | 81.4 |
| 2.2 to 3.3 | 0.4 | 2.8 | 5.6 | 11.6 | 27.7 | 44.2 |
| 3.3 to 4.3 | 0.2 | 4.2 | 7.8 | 18.7 | 19.8 | 40.0 |
| 4.3 to 5.4 | 0.3 | 5.1 | 9.7 | 20.3 | 22.2 | 37.3 |
| 5.4 to 6.5 | 1.0 | 8.4 | 22.9 | 42.0 | 51.1 | 68.0 |
| 6.5 to 7.6 | 0.9 | 10.4 | 20.9 | 41.5 | 56.4 | 63.6 |
| 7.6 to 8.7 | 1.5 | 12.7 | 32.4 | 60.0 | 78.1 | 85.0 |
| 8.7 to 9.8 | 0.8 | 9.6 | 18.8 | 33.6 | 49.7 | 42.1 |
| 9.8 to 10.9 | 1.2 | 11.0 | 27.8 | 47.8 | 61.9 | 53.4 |
| 10.9 to 12.0 | 1.1 | 11.8 | 25.9 | 47.3 | 59.4 | 47.7 |
| 12.0 to 13.0 | 0.6 | 10.1 | 21.2 | 37.5 | 48.2 | 33.3 |
| 13.0 to 14.1 | 0.6 | 11.6 | 24.4 | 43.2 | 57.3 | 35.8 |
| 14.1 to 15.2 | 0.9 | 14.7 | 33.5 | 55.4 | 69.7 | 45.0 |
| 15.2 to 16.3 | 0.6 | 12.7 | 27.8 | 39.3 | 58.3 | 29.1 |
| 16.3 to 17.4 | 0.6 | 13.9 | 31.0 | 47.4 | 60.0 | 30.1 |
| 17.4 to 18.5 | 0.7 | 14.8 | 32.9 | 49.1 | 65.9 | 30.7 |
| 18.5 to 19.6 | 0.9 | 16.6 | 36.9 | 59.0 | 69.6 | 34.3 |
| 19.6 to 20.7 | 0.8 | 15.5 | 37.9 | 57.9 | 67.0 | 31.3 |
| 20.7 to 21.7 | 1.1 | 16.1 | 37.9 | 57.7 | 73.1 | 33.8 |
| 21.7 to 22.8 | 0.8 | 13.3 | 32.0 | 44.1 | 57.1 | 24.4 |
| 22.8 to 23.9 | 0.7 | 12.7 | 28.1 | 39.3 | 47.4 | 19.6 |
| 23.9 to 25.0 | 0.9 | 11.7 | 26.3 | 34.4 | 41.6 | 16.6 |
| 25.0 to 26.1 | 1.1 | 10.7 | 25.8 | 36.0 | 42.1 | 16.8 |
| 26.1 to 27.2 | 1.4 | 10.7 | 25.7 | 35.0 | 40.8 | 15.9 |
| 27.2 to 28.3 | 1.7 | 11.6 | 29.1 | 42.8 | 50.9 | 20.1 |
| 28.3 to 29.4 | 1.7 | 10.1 | 22.9 | 30.6 | 37.6 | 12.7 |
| 29.4 to 30.4 | 2.0 | 8.5 | 22.0 | 28.6 | 31.3 | 11.1 |
| 30.4 to 31.5 | 1.9 | 7.5 | 19.4 | 26.3 | 28.9 | 9.6 |
| 31.5 to 32.6 | 1.9 | 7.7 | 19.0 | 24.5 | 29.0 | 9.2 |
| 32.6 to 33.7 | 2.3 | 8.7 | 21.8 | 27.5 | 30.5 | 10.1 |
| 33.7 to 34.8 | 2.2 | 8.5 | 18.3 | 27.3 | 29.7 | 9.3 |
| 34.8 to 35.9 | 1.9 | 7.9 | 16.4 | 25.0 | 26.4 | 8.5 |
| 35.9 to 37.0 | 2.0 | 9.0 | 17.0 | 25.1 | 28.4 | 8.8 |
| 37.0 to 38.1 | 3.2 | 12.4 | 25.2 | 37.7 | 42.3 | 12.5 |
| 38.1 to 39.1 | 4.0 | 14.0 | 31.0 | 47.8 | 47.2 | 14.8 |
| 39.1 to 40.2 | 2.3 | 7.2 | 15.6 | 25.0 | 23.7 | 7.2 |
| 40.2 to 41.3 | 0.8 | 2.2 | 3.4 | 6.7 | 5.6 | 1.7 |
| 41.3 to 42.4 | 0.1 | 0.2 | 0.2 | 0.9 | 0.5 | 0.2 |

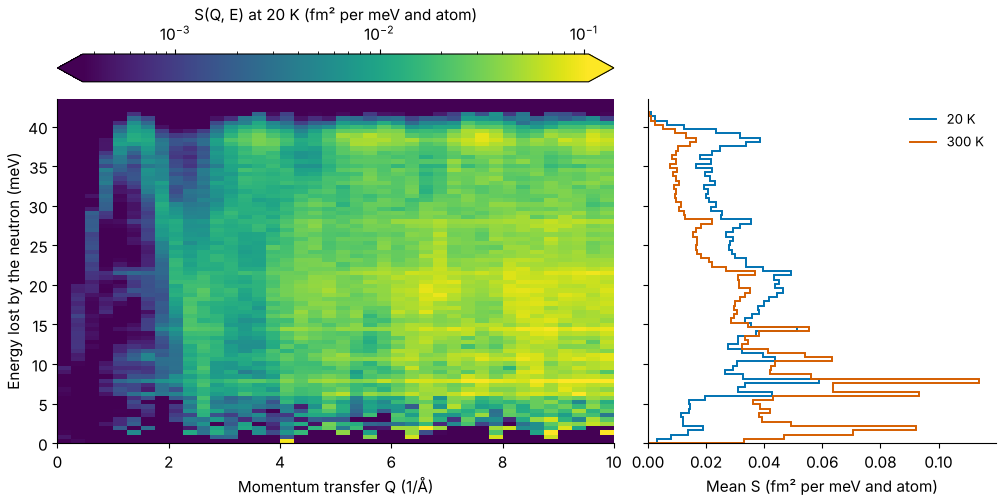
The coherent one-phonon scattering by a powder of S14 at 20 K (left, on a logarithmic scale), and its mean over Q from 2 to 10 1/Å at two temperatures (right). The speckle comes from sampling 100 vectors in each shell of Q.

These are the peaks of the mean spectrum at 20 K. A peak is a bin, 0.54 meV wide, that stands over three combined standard errors above the dip between it and any higher one. The search starts after the first bin that lies wholly above 0.1 THz, and at most the ten highest are listed.

| Energy (meV) | THz | S (fm² per meV and atom) | Standard error of S over ten batches of directions |
| --- | --- | --- | --- |
| 6.3 | 1.51 | 0.0426 | ±0.0024 |
| 7.9 | 1.91 | 0.0588 | ±0.0009 |
| 10.6 | 2.56 | 0.0437 | ±0.0016 |
| 14.4 | 3.48 | 0.0511 | ±0.0013 |
| 21.5 | 5.19 | 0.0491 | ±0.0005 |
| 28.0 | 6.77 | 0.0354 | ±0.0006 |
| 32.9 | 7.95 | 0.0230 | ±0.0003 |
| 34.5 | 8.35 | 0.0221 | ±0.0004 |
| 35.6 | 8.61 | 0.0215 | ±0.0008 |
| 38.3 | 9.27 | 0.0385 | ±0.0012 |

## Limits

As a test, six supercells were drawn from the harmonic phonons' own distribution of displacements, with zero-point motion. This is the rms force that the harmonic constants miss in them, as a share of the whole, at the first of 100, 300 and 600 K where it passes 40%. The test's supercell is smaller than the phonons', and has harmonic constants of its own. A large share need not shift an element's mean frequency much.

| T (K) | All atoms of S14 | Li | Ti | Zr |
| --- | --- | --- | --- | --- |
| 600 | 42% | 43% | 48% | 34% |

The bars cover the sampling alone. Incoherent scattering, absorption, scattering by several phonons and the modes' widths are left out, as is which Q and E an instrument can reach. With the force constants interpolated between the supercell's own wave vectors, S14 has imaginary modes down to 0.04i THz, which are left out of any sum that meets them. They may be artefacts of that interpolation. In S14 42% of the rms force at 600 K isn't harmonic, so its values at that temperature and above are rough.
